# Local structure and the atoms' vibrations: Bi3SbW3I32, polymorph S8

The nominal charges in Bi3SbW3I32 are Bi +3, Sb +5, W +6 and I -1.

The phonons here are calculated in the learned interatomic potential that was used for the structure search.

Total scattering and X-ray absorption fine structure see distances between atoms, blurred by vibration. Neighbours tend to move together, so the blur is less than their separate motions would give. For two atoms joined by the unit vector d, the mean square relative displacement is σ² = d·U₁·d + d·U₂·d − 2⟨(d·u₁)(d·u₂)⟩, where U is an atom's own mean square displacement and the last term is summed over all the phonons with their phases.

## Polymorph S8

The phonons are the learned potential's, from a supercell of 1170 atoms and a mesh of 8×8×6 wave vectors. Distances are those of its static structure, with no thermal expansion.

### Near contacts

Each row is a set of contacts that symmetry makes equal, in the first shell of its two elements. Two elements are listed if their shortest distance is within 1.25 times the larger of their nearest-neighbour distances. A shell ends at the widest gap in their distances that begins within 1.35 times the shortest. σ² is in Å². The last column is the share of the two atoms' separate motion at 300 K that their moving together removes.

| Pair | Length (Å) | In the primitive cell | σ² at 20 K | σ² at 100 K | σ² at 200 K | σ² at 300 K | σ² at 450 K | σ² at 600 K | Correlation |
| --- | --- | --- | --- | --- | --- | --- | --- | --- | --- |
| Sb–I | 2.750 | 1 | 0.0016 | 0.0019 | 0.0028 | 0.0040 | 0.0058 | 0.0077 | 93% |
| Sb–I | 2.844 | 1 | 0.0020 | 0.0028 | 0.0047 | 0.0068 | 0.0100 | 0.0133 | 88% |
| Sb–I | 2.894 | 1 | 0.0022 | 0.0035 | 0.0061 | 0.0090 | 0.0133 | 0.0176 | 86% |
| Sb–I | 3.277 | 1 | 0.0041 | 0.0100 | 0.0191 | 0.0284 | 0.0425 | 0.0566 | 62% |
| Sb–I | 3.302 | 1 | 0.0038 | 0.0086 | 0.0163 | 0.0242 | 0.0362 | 0.0481 | 63% |
| Sb–I | 3.375 | 1 | 0.0033 | 0.0070 | 0.0132 | 0.0195 | 0.0290 | 0.0386 | 68% |
| I–I | 2.897 | 1 | 0.0026 | 0.0048 | 0.0086 | 0.0127 | 0.0188 | 0.0250 | 83% |
| I–I | 2.987 | 1 | 0.0032 | 0.0066 | 0.0122 | 0.0180 | 0.0269 | 0.0358 | 76% |
| W–I | 2.567 | 1 | 0.0012 | 0.0014 | 0.0021 | 0.0029 | 0.0042 | 0.0056 | 94% |
| W–I | 2.628 | 1 | 0.0013 | 0.0016 | 0.0025 | 0.0036 | 0.0052 | 0.0069 | 91% |
| W–I | 2.646 | 1 | 0.0015 | 0.0019 | 0.0032 | 0.0045 | 0.0066 | 0.0088 | 91% |
| W–I | 2.653 | 1 | 0.0014 | 0.0019 | 0.0030 | 0.0043 | 0.0063 | 0.0084 | 91% |
| W–I | 2.654 | 1 | 0.0014 | 0.0019 | 0.0030 | 0.0043 | 0.0063 | 0.0083 | 90% |
| W–I | 2.657 | 1 | 0.0015 | 0.0022 | 0.0037 | 0.0053 | 0.0078 | 0.0104 | 89% |
| W–I | 2.658 | 1 | 0.0014 | 0.0019 | 0.0030 | 0.0043 | 0.0063 | 0.0083 | 90% |
| W–I | 2.664 | 1 | 0.0016 | 0.0023 | 0.0039 | 0.0056 | 0.0083 | 0.0110 | 89% |
| W–I | 2.668 | 1 | 0.0015 | 0.0021 | 0.0034 | 0.0049 | 0.0072 | 0.0095 | 89% |
| W–I | 2.673 | 1 | 0.0015 | 0.0020 | 0.0033 | 0.0047 | 0.0068 | 0.0091 | 89% |
| W–I | 2.677 | 1 | 0.0015 | 0.0021 | 0.0035 | 0.0050 | 0.0073 | 0.0097 | 91% |
| W–I | 2.684 | 1 | 0.0016 | 0.0023 | 0.0038 | 0.0055 | 0.0081 | 0.0107 | 88% |
| W–I | 2.687 | 1 | 0.0016 | 0.0024 | 0.0040 | 0.0058 | 0.0085 | 0.0113 | 87% |
| W–I | 2.709 | 1 | 0.0017 | 0.0024 | 0.0041 | 0.0059 | 0.0087 | 0.0115 | 88% |
| W–I | 2.713 | 1 | 0.0018 | 0.0027 | 0.0046 | 0.0067 | 0.0099 | 0.0132 | 87% |
| W–I | 2.715 | 1 | 0.0018 | 0.0029 | 0.0050 | 0.0073 | 0.0108 | 0.0143 | 85% |
| W–I | 2.719 | 1 | 0.0018 | 0.0030 | 0.0052 | 0.0076 | 0.0112 | 0.0149 | 84% |
| W–I | 3.020 | 1 | 0.0028 | 0.0057 | 0.0107 | 0.0159 | 0.0236 | 0.0315 | 72% |
| Bi–I | 2.856 | 1 | 0.0015 | 0.0020 | 0.0033 | 0.0048 | 0.0070 | 0.0093 | 93% |
| Bi–I | 2.911 | 1 | 0.0017 | 0.0026 | 0.0044 | 0.0064 | 0.0095 | 0.0126 | 90% |
| Bi–I | 2.933 | 1 | 0.0018 | 0.0028 | 0.0048 | 0.0070 | 0.0104 | 0.0138 | 87% |
| Bi–I | 2.955 | 1 | 0.0019 | 0.0029 | 0.0051 | 0.0075 | 0.0111 | 0.0147 | 87% |
| Bi–I | 2.978 | 1 | 0.0020 | 0.0032 | 0.0057 | 0.0083 | 0.0123 | 0.0164 | 86% |
| Bi–I | 2.983 | 1 | 0.0020 | 0.0033 | 0.0059 | 0.0087 | 0.0129 | 0.0171 | 86% |
| Bi–I | 2.997 | 1 | 0.0020 | 0.0034 | 0.0061 | 0.0089 | 0.0132 | 0.0176 | 85% |
| Bi–I | 3.007 | 1 | 0.0021 | 0.0038 | 0.0069 | 0.0101 | 0.0150 | 0.0199 | 83% |
| Bi–I | 3.072 | 1 | 0.0026 | 0.0055 | 0.0104 | 0.0153 | 0.0229 | 0.0304 | 78% |
| Bi–I | 3.175 | 1 | 0.0031 | 0.0071 | 0.0134 | 0.0199 | 0.0297 | 0.0395 | 73% |
| Bi–I | 3.186 | 1 | 0.0026 | 0.0052 | 0.0097 | 0.0143 | 0.0213 | 0.0284 | 76% |
| Bi–I | 3.197 | 1 | 0.0028 | 0.0061 | 0.0115 | 0.0171 | 0.0255 | 0.0339 | 73% |
| Bi–I | 3.215 | 1 | 0.0030 | 0.0065 | 0.0122 | 0.0181 | 0.0269 | 0.0359 | 73% |
| Bi–I | 3.239 | 1 | 0.0026 | 0.0054 | 0.0100 | 0.0148 | 0.0221 | 0.0293 | 72% |
| Bi–I | 3.242 | 1 | 0.0030 | 0.0068 | 0.0128 | 0.0189 | 0.0283 | 0.0376 | 72% |
| Bi–I | 3.287 | 1 | 0.0030 | 0.0067 | 0.0126 | 0.0186 | 0.0278 | 0.0370 | 74% |
| Bi–I | 3.320 | 1 | 0.0034 | 0.0082 | 0.0157 | 0.0233 | 0.0348 | 0.0463 | 64% |
| Bi–I | 3.418 | 1 | 0.0033 | 0.0079 | 0.0151 | 0.0224 | 0.0335 | 0.0446 | 70% |

Where a shell is narrow, a measurement sees its thermal σ² and the static variance of its lengths added together. By kind, and split at any gap of over 0.2 Å, these are:

| Pair | Contacts in the primitive cell | Mean length (Å) | Static variance (Å²) | Thermal σ² at 20 K (Å²) | At 300 K | Range of lengths (Å) | Range of σ² at 300 K |
| --- | --- | --- | --- | --- | --- | --- | --- |
| Sb–I from 2.75 Å | 3 | 2.829 | 0.0036 | 0.0019 | 0.0066 | 2.750 to 2.894 | 0.0040 to 0.0090 |
| Sb–I from 3.28 Å | 3 | 3.318 | 0.0017 | 0.0037 | 0.0240 | 3.277 to 3.375 | 0.0195 to 0.0284 |
| I–I | 2 | 2.942 | 0.0020 | 0.0029 | 0.0153 | 2.897 to 2.987 | 0.0127 to 0.0180 |
| W–I from 2.57 Å | 17 | 2.669 | 0.0013 | 0.0015 | 0.0052 | 2.567 to 2.719 | 0.0029 to 0.0076 |
| W–I from 3.02 Å | 1 | 3.020 | 0.0000 | 0.0028 | 0.0159 | 3.020 to 3.020 | 0.0159 to 0.0159 |
| Bi–I | 18 | 3.109 | 0.0250 | 0.0025 | 0.0136 | 2.856 to 3.418 | 0.0048 to 0.0233 |

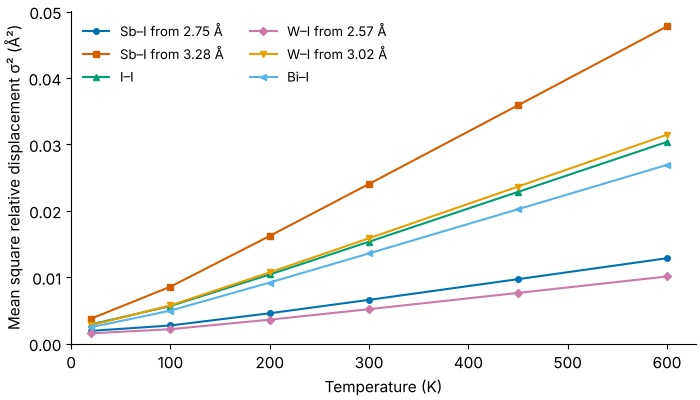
The mean σ² of each kind of near contact in S8. A stiff bond has a small value that rises slowly.

### Pair distribution

Every pair within 13.5 Å adds a Gaussian of variance σ² at its distance. With ρᵢⱼ(r) the pairs of two elements per Å and per atom, each counted from both of its atoms, ρ the atoms per Å³ and w an element's weight, G(r) = Σ wᵢ·wⱼ·ρᵢⱼ(r)/(⟨w⟩²·r) − 4πr·ρ. Here ρ = 1/39.497. For X-rays w is taken as the atomic number, and for neutrons it is the natural element's scattering length in pymatgen's table. At 300 K, in 1/Å²:

| r (Å) | X-rays | neutrons |
| --- | --- | --- |
| 1.20 | −0.38 | −0.38 |
| 1.30 | −0.41 | −0.41 |
| 1.40 | −0.45 | −0.45 |
| 1.50 | −0.48 | −0.48 |
| 1.60 | −0.51 | −0.51 |
| 1.70 | −0.54 | −0.54 |
| 1.80 | −0.57 | −0.57 |
| 1.90 | −0.60 | −0.60 |
| 2.00 | −0.64 | −0.64 |
| 2.10 | −0.67 | −0.67 |
| 2.20 | −0.70 | −0.70 |
| 2.30 | −0.73 | −0.73 |
| 2.40 | −0.76 | −0.76 |
| 2.50 | −0.58 | −0.64 |
| 2.60 | 0.63 | 0.19 |
| 2.70 | 1.06 | 0.54 |
| 2.80 | 0.11 | 0.02 |
| 2.90 | 0.13 | 0.20 |
| 3.00 | 0.09 | 0.16 |
| 3.10 | −0.19 | −0.13 |
| 3.20 | −0.30 | −0.24 |
| 3.30 | −0.38 | −0.32 |
| 3.40 | −0.48 | −0.42 |
| 3.50 | −0.36 | −0.31 |
| 3.60 | 0.15 | 0.23 |
| 3.70 | 0.92 | 1.05 |
| 3.80 | 1.38 | 1.53 |
| 3.90 | 1.15 | 1.29 |
| 4.00 | 0.65 | 0.76 |
| 4.10 | 0.32 | 0.42 |
| 4.20 | 0.21 | 0.30 |
| 4.30 | 0.21 | 0.30 |
| 4.40 | 0.24 | 0.31 |
| 4.50 | 0.21 | 0.24 |
| 4.60 | 0.08 | 0.05 |
| 4.70 | −0.12 | −0.20 |
| 4.80 | −0.34 | −0.42 |
| 4.90 | −0.52 | −0.58 |
| 5.00 | −0.63 | −0.65 |
| 5.10 | −0.64 | −0.64 |
| 5.20 | −0.53 | −0.51 |
| 5.30 | −0.34 | −0.31 |
| 5.40 | −0.33 | −0.30 |
| 5.50 | −0.49 | −0.47 |
| 5.60 | −0.57 | −0.57 |
| 5.70 | −0.59 | −0.61 |
| 5.80 | −0.57 | −0.61 |
| 5.90 | −0.48 | −0.55 |
| 6.00 | −0.32 | −0.42 |
| 6.10 | −0.09 | −0.20 |
| 6.20 | 0.09 | −0.01 |
| 6.30 | 0.17 | 0.08 |
| 6.40 | 0.28 | 0.22 |
| 6.50 | 0.50 | 0.46 |
| 6.60 | 0.75 | 0.71 |
| 6.70 | 0.87 | 0.85 |
| 6.80 | 0.80 | 0.80 |
| 6.90 | 0.57 | 0.61 |
| 7.00 | 0.30 | 0.37 |
| 7.10 | 0.09 | 0.17 |
| 7.20 | −0.02 | 0.05 |
| 7.30 | −0.03 | 0.05 |
| 7.40 | 0.06 | 0.13 |
| 7.50 | 0.18 | 0.25 |
| 7.60 | 0.26 | 0.32 |
| 7.70 | 0.26 | 0.31 |
| 7.80 | 0.18 | 0.19 |
| 7.90 | 0.07 | 0.04 |
| 8.00 | −0.03 | −0.11 |

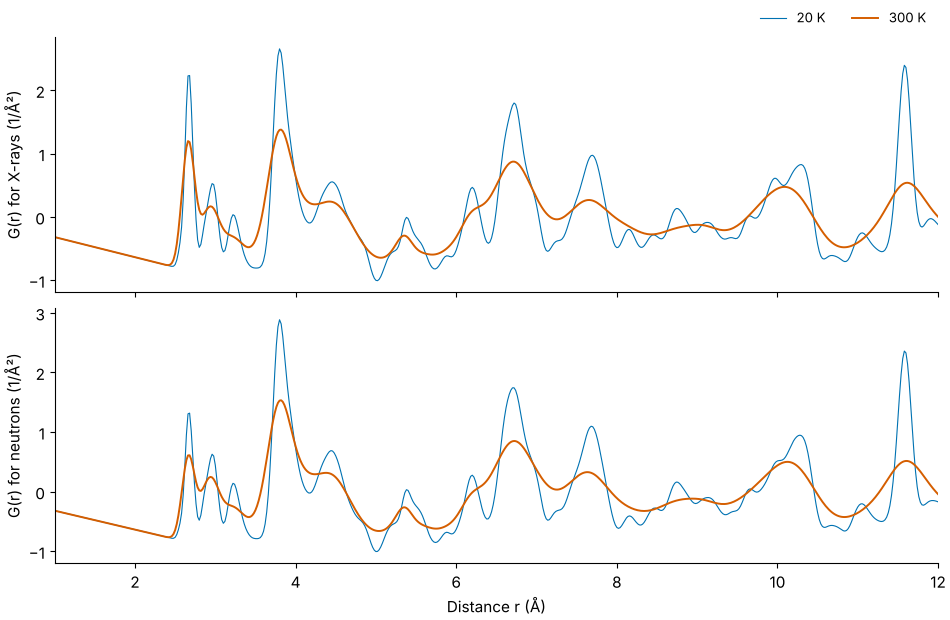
The reduced pair distribution function of S8 at 20 and 300 K, weighted for X-rays and for neutrons. The peaks' widths come from harmonic vibration alone, with no instrument's blur.

### Kinetic energies and isotopes

An atom's kinetic energy K is half of its share of every mode's energy, and its mean force constant is its mass times its mean square angular frequency. K exceeds the classical 3kT/2 by an amount that, when hot, goes as the force constant over the mass, so among one element's sites the stiffest draws the heavy isotopes most. Modes too soft to count elsewhere are given their classical energy here. For a nominal isotope one unit heavier than the element's mean mass m, whether or not it has one, ln β = (K/kT − 3/2)/(m + 1), to first order in the mass. For the first site below at 300 K that is (39.832/25.852 − 1.5)/(121.76 + 1) = 0.33×10⁻³. Between two phases at equilibrium the difference of their 1000 ln β is the vibrational part of the fractionation, per thousand. In the heaviest elements the nucleus's size matters more.

| Element | Atoms | Nearest neighbour (Å) | K at 20 K (meV) | K at 300 K | K at 600 K | Force constant (N/m) | 1000 ln β at 300 K | At 600 K |
| --- | --- | --- | --- | --- | --- | --- | --- | --- |
| Sb | 1 | 2.750 | 10.036 | 39.832 | 78.087 | 103 | 0.33 | 0.08 |
| I | 1 | 2.897 | 6.442 | 39.177 | 77.756 | 40 | 0.12 | 0.03 |
| I | 1 | 2.715 | 7.987 | 39.420 | 77.878 | 65 | 0.19 | 0.05 |
| I | 1 | 2.911 | 7.030 | 39.271 | 77.803 | 50 | 0.15 | 0.04 |
| I | 1 | 2.668 | 8.182 | 39.498 | 77.918 | 73 | 0.22 | 0.05 |
| I | 1 | 2.750 | 6.645 | 39.304 | 77.821 | 53 | 0.16 | 0.04 |
| I | 1 | 2.719 | 8.025 | 39.431 | 77.884 | 66 | 0.20 | 0.05 |
| I | 1 | 2.844 | 6.526 | 39.224 | 77.780 | 45 | 0.13 | 0.03 |
| I | 1 | 2.894 | 6.414 | 39.204 | 77.770 | 43 | 0.13 | 0.03 |
| I | 1 | 2.653 | 8.136 | 39.490 | 77.914 | 72 | 0.22 | 0.05 |
| I | 1 | 3.215 | 5.939 | 39.097 | 77.716 | 32 | 0.10 | 0.02 |
| I | 1 | 2.856 | 6.230 | 39.215 | 77.776 | 44 | 0.13 | 0.03 |
| I | 1 | 2.933 | 6.478 | 39.205 | 77.770 | 43 | 0.13 | 0.03 |
| I | 1 | 2.567 | 8.525 | 39.638 | 77.990 | 88 | 0.26 | 0.07 |
| I | 1 | 2.955 | 6.997 | 39.269 | 77.803 | 50 | 0.15 | 0.04 |
| I | 1 | 2.987 | 6.698 | 39.222 | 77.779 | 45 | 0.13 | 0.03 |
| I | 1 | 3.007 | 6.608 | 39.211 | 77.773 | 44 | 0.13 | 0.03 |
| I | 1 | 2.983 | 6.897 | 39.247 | 77.791 | 47 | 0.14 | 0.04 |
| I | 1 | 2.997 | 6.680 | 39.226 | 77.781 | 45 | 0.14 | 0.03 |
| I | 1 | 2.978 | 6.420 | 39.192 | 77.764 | 42 | 0.13 | 0.03 |
| I | 1 | 2.687 | 8.053 | 39.451 | 77.894 | 68 | 0.20 | 0.05 |
| I | 1 | 2.677 | 7.670 | 39.416 | 77.877 | 65 | 0.19 | 0.05 |
| I | 1 | 2.664 | 8.324 | 39.498 | 77.918 | 73 | 0.22 | 0.05 |
| I | 1 | 2.657 | 8.099 | 39.484 | 77.911 | 72 | 0.21 | 0.05 |
| I | 1 | 2.897 | 7.679 | 39.354 | 77.845 | 58 | 0.17 | 0.04 |
| I | 1 | 2.684 | 7.731 | 39.423 | 77.880 | 65 | 0.20 | 0.05 |
| I | 1 | 2.628 | 8.322 | 39.548 | 77.944 | 78 | 0.23 | 0.06 |
| I | 1 | 2.673 | 8.071 | 39.491 | 77.915 | 72 | 0.22 | 0.05 |
| I | 1 | 2.713 | 7.803 | 39.408 | 77.872 | 64 | 0.19 | 0.05 |
| I | 1 | 2.658 | 8.228 | 39.508 | 77.923 | 74 | 0.22 | 0.06 |
| I | 1 | 2.709 | 7.669 | 39.391 | 77.864 | 62 | 0.19 | 0.05 |
| I | 1 | 2.654 | 8.018 | 39.483 | 77.911 | 72 | 0.21 | 0.05 |
| I | 1 | 2.646 | 8.175 | 39.500 | 77.919 | 73 | 0.22 | 0.05 |
| W | 1 | 2.654 | 9.313 | 39.706 | 78.023 | 136 | 0.19 | 0.05 |
| W | 1 | 2.646 | 9.321 | 39.706 | 78.023 | 136 | 0.19 | 0.05 |
| W | 1 | 2.567 | 10.658 | 40.018 | 78.182 | 183 | 0.26 | 0.07 |
| Bi | 1 | 2.933 | 7.171 | 39.317 | 77.827 | 90 | 0.10 | 0.02 |
| Bi | 1 | 2.856 | 7.210 | 39.333 | 77.835 | 93 | 0.10 | 0.03 |
| Bi | 1 | 2.911 | 6.909 | 39.279 | 77.807 | 83 | 0.09 | 0.02 |

## Limits

As a test, six supercells were drawn from the harmonic phonons' own distribution of displacements, with zero-point motion. This is the rms force that the harmonic constants miss in them, as a share of the whole, at the first of 100, 300 and 600 K where it passes 40%. The test's supercell is smaller than the phonons', and has harmonic constants of its own. A large share need not shift an element's mean frequency much.

| T (K) | All atoms of S8 | Sb | I | W | Bi |
| --- | --- | --- | --- | --- | --- |
| 600 | 47% | 47% | 47% | 50% | 44% |

The motion is harmonic, so the peaks are symmetric. These values have no error bar of their own. In S8 47% of the rms force at 600 K isn't harmonic, so its values at that temperature and above are rough. No separate long-range electric term is added to the phonons, so the splitting of longitudinal from transverse optical modes is missing at Γ and rough near it.
